# The vibrations of Ca3Cr2Ga2O3F18

The nominal charges in Ca3Cr2Ga2O3F18 are Ca +2, Cr +6, Ga +3, O -2 and F -1. These are the harmonic vibrations of its low states, in a learned interatomic potential.

## S1, at 0.0 meV/atom

Harmonic phonons, in a supercell of 112 atoms: the mean frequency is 9.37 THz and the highest 47.98 THz.
This small supercell only interpolates most wave vectors, so imaginary modes in it are weak evidence of instability. They came out at q = (0.5, 0, 0.5), 0.70i THz (its cell is too large to follow).
On the mesh, 0.2% of the modes came out below 0.3i THz. Imaginary modes count as real in what follows.
The zero-point energy is 58.1 meV/atom. The vibrational free energy is 20.5 meV/atom at 300 K and -221.4 at 900 K, with entropies of 2.95 and 5.95 k per atom.

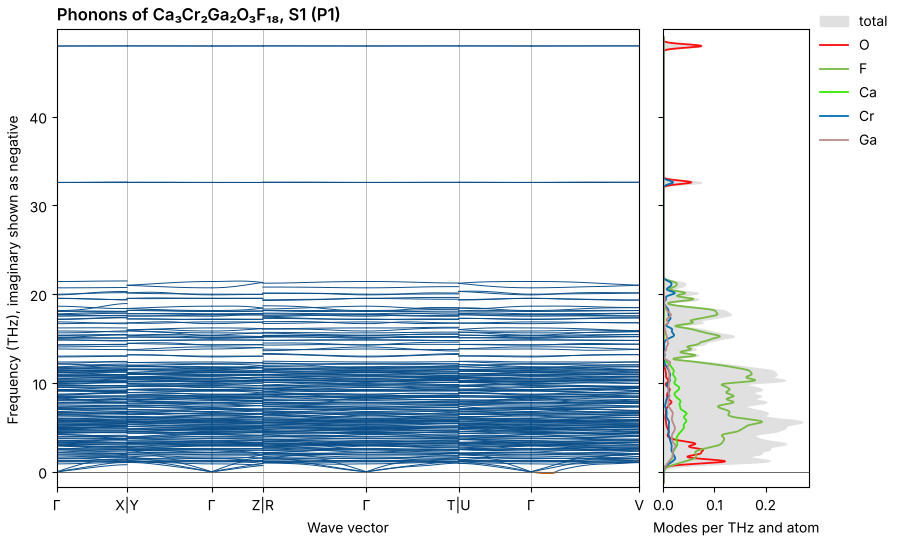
The phonon dispersion of S1, the lowest state, and its density of states by element, from finite displacements in a supercell of 896 atoms in the learned potential, with no splitting of longitudinal and transverse optical modes at Γ. A branch dips to 0.16i THz, but only where it is interpolated: at the wave vectors that the supercell holds, none is imaginary. The search's smaller supercell had given 0.70i THz at q = (0.5, 0, 0.5), which this one doesn't bear out. The top tenth of the frequency range, which ends near 48.0 THz, is 100% O by kinetic energy, and the lowest 15% of the modes are 38% O and 34% F.

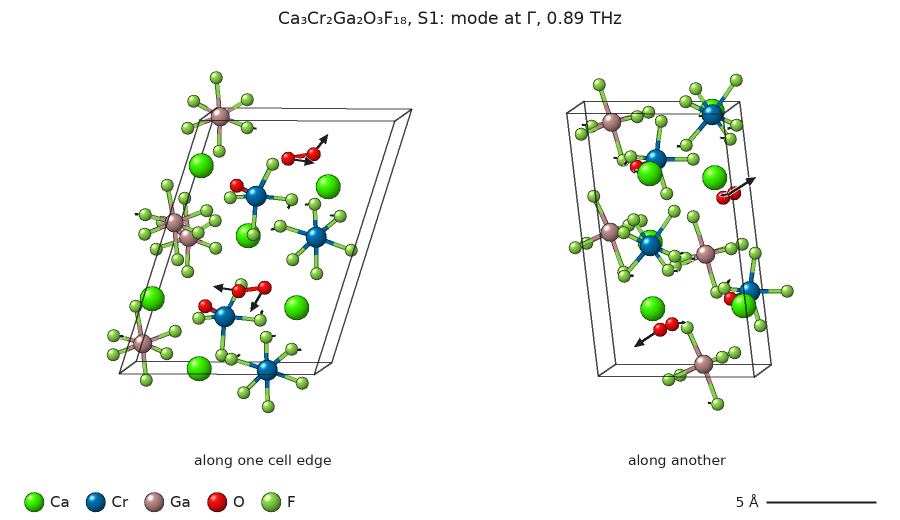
The lowest optical mode at Γ, in S1: 0.89 THz (30 cm⁻¹). By kinetic energy it is 63% O and 20% F. The arrows give the atoms' displacements, much enlarged and seen along two edges of the cell. Those under 15% of the largest are left out.

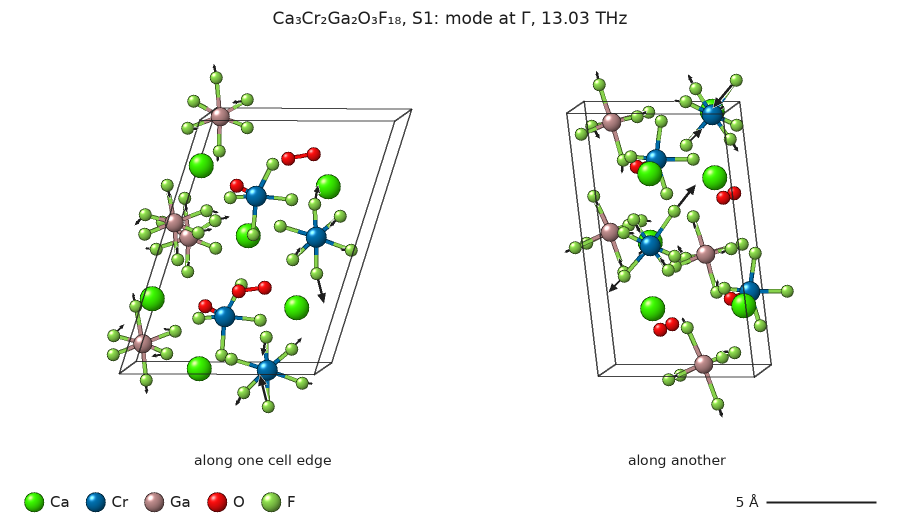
The mode at Γ in which F carries most of the motion, in S1: 13.03 THz (434 cm⁻¹). By kinetic energy it is 94% F. The arrows give the atoms' displacements, much enlarged and seen along two edges of the cell. Those under 15% of the largest are left out.

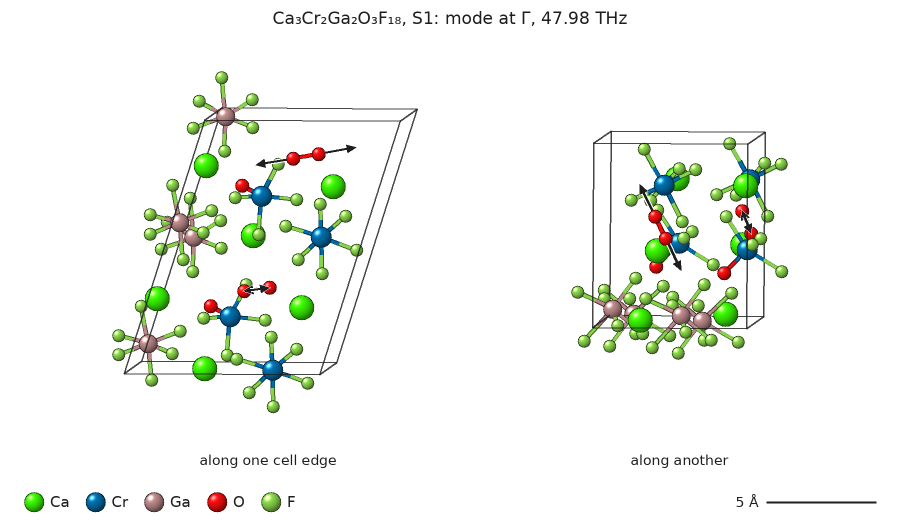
The highest mode at Γ, in S1: 47.98 THz (1600 cm⁻¹). By kinetic energy it is 100% O. The arrows give the atoms' displacements, much enlarged and seen along two edges of the cell. Those under 15% of the largest are left out.

## S8, at +2.0 meV/atom

Harmonic phonons, in a supercell of 112 atoms: the mean frequency is 9.37 THz and the highest 48.05 THz.
This small supercell only interpolates most wave vectors, so imaginary modes in it are weak evidence of instability. They came out at q = (0.5, 0, 0.5), 0.80i THz (its cell is too large to follow).
On the mesh, 0.1% of the modes came out below 0.3i THz. Imaginary modes count as real in what follows.
The zero-point energy is 58.2 meV/atom. The vibrational free energy is 20.6 meV/atom at 300 K and -221.1 at 900 K, with entropies of 2.94 and 5.95 k per atom.

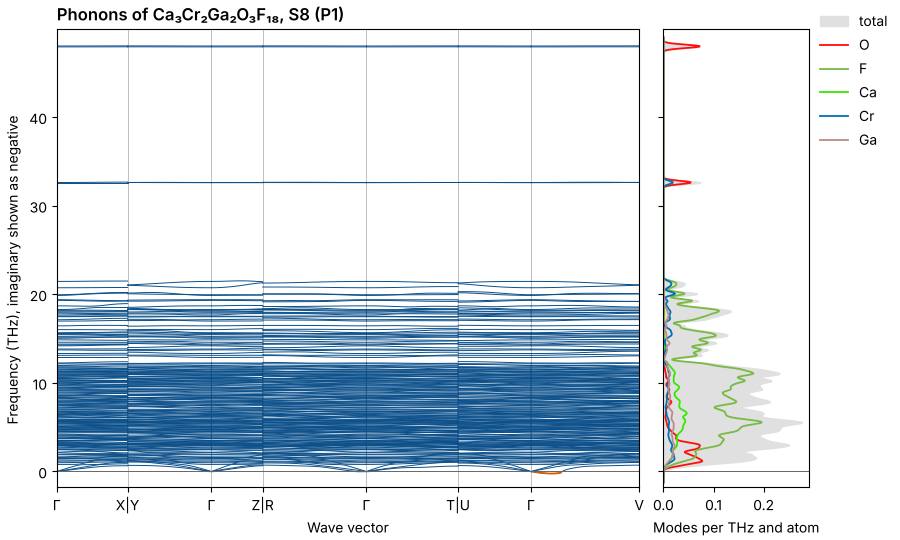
The phonon dispersion of S8, at +2.0 meV/atom, and its density of states by element, from finite displacements in a supercell of 896 atoms in the learned potential, with no splitting of longitudinal and transverse optical modes at Γ. A branch dips to 0.23i THz, but only where it is interpolated: at the wave vectors that the supercell holds, none is imaginary. The search's smaller supercell had given 0.80i THz at q = (0.5, 0, 0.5), which this one doesn't bear out. The top tenth of the frequency range, which ends near 48.1 THz, is 100% O by kinetic energy, and the lowest 15% of the modes are 36% O and 36% F.

## S12, at +2.9 meV/atom

Harmonic phonons, in a supercell of 84 atoms: the mean frequency is 9.33 THz and the highest 47.74 THz.
This small supercell only interpolates most wave vectors, so imaginary modes in it are weak evidence of instability. They came out at q = (0, 0.5, 0), 1.84i THz; q = (0, 0.5, 0.5), 1.37i THz; q = (0, 0, 0.5), 1.21i THz; q = (0.5, 0, 0.5), 0.84i THz.
On the mesh, 0.9% of the modes came out below 0.3i THz. Imaginary modes count as real in what follows.
The zero-point energy is 58.0 meV/atom. The vibrational free energy is 22.0 meV/atom at 300 K and -216.5 at 900 K, with entropies of 2.88 and 5.89 k per atom.

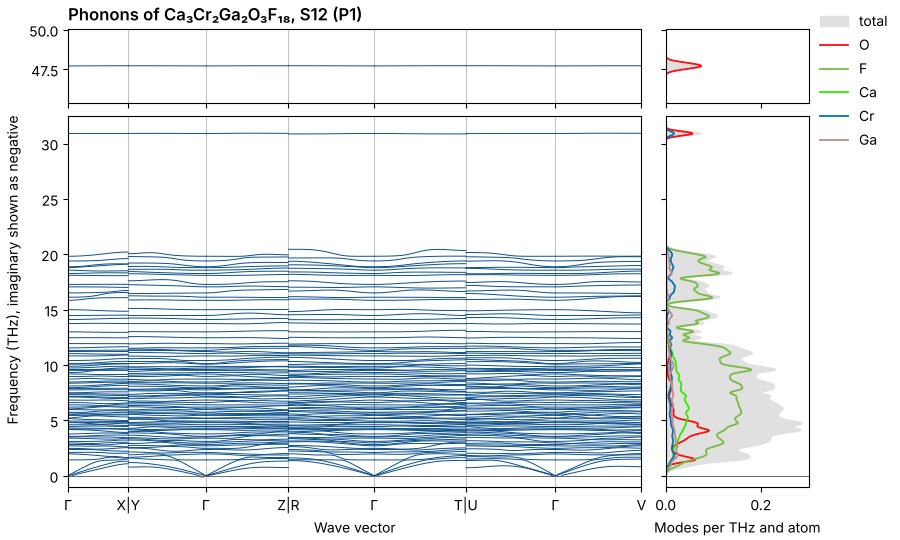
The phonon dispersion of S12, at +2.9 meV/atom, and its density of states by element, from finite displacements in a supercell of 896 atoms in the learned potential, with no splitting of longitudinal and transverse optical modes at Γ (the frequency axis is broken). No branch is imaginary by more than 0.1i THz. The search's smaller supercell had given 1.84i THz at q = (0, 0.5, 0), which this one doesn't bear out. The top tenth of the frequency range, which ends near 47.7 THz, is 100% O by kinetic energy, and the lowest 15% of the modes are 50% F and 18% O.
